# Thermal expansion and heat capacity: Zn4HI7, polymorph S24

The nominal charges in Zn4HI7 are Zn +2, H -1 and I -1.

The phonons here are calculated in the learned interatomic potential that was used for the structure search.

A harmonic crystal doesn't expand. A real one does because its frequencies change with strain, so that straining it can lower the phonons' free energy at the cost of some elastic energy. Two routes are taken. The first expands to first order about the static structure, which gives every direction. The second finds the least of the free energy over several volumes, which also gives the bulk modulus against temperature, but it keeps the static shape of the cell at each volume. Neither includes the change of frequency that the phonons' own amplitudes bring.

## Polymorph S24

The structure (C2/c, 24 atoms) was taken from DFT and relaxed again in the learned potential, since phonons need a structure at rest in the forces that are used. Its volume went from 35.829 to 35.250 Å³ per atom, a change of −1.6%, and the furthest that an atom moved within the cell was 0.064 Å. The conventional cell is then a = 10.197, b = 12.865 and c = 12.906 Å, with α = 90.0°, β = 92.1° and γ = 90.0°.

The force constants come from moving each of the 24 atoms of the primitive cell by ±0.02 Å along three axes, in a supercell of 192 atoms whose shortest repeat is 20.4 Å. On a mesh of 10×10×6 wave vectors, which avoids Γ, the frequencies reach 53.02 THz and average 5.32 THz. The lowest is 0.10 THz, so none is imaginary.

The mesh's modes are spread as follows, per atom of the crystal. Each mode is divided among the elements by their shares of its kinetic energy.

| Frequency (THz) | All | H | Zn | I |
| --- | --- | --- | --- | --- |
| 0.00 to 1.77 | 1.1000 | 0.0009 | 0.2009 | 0.8982 |
| 1.77 to 3.54 | 0.4833 | 0.0009 | 0.1322 | 0.3502 |
| 3.54 to 5.30 | 0.6322 | 0.0017 | 0.2789 | 0.3516 |
| 5.30 to 7.07 | 0.5344 | 0.0001 | 0.3849 | 0.1494 |
| 12.37 to 14.14 | 0.0531 | 0.0526 | 0.0001 | 0.0003 |
| 14.14 to 15.91 | 0.0303 | 0.0300 | 0.0001 | 0.0002 |
| 22.98 to 24.75 | 0.0057 | 0.0055 | 0.0002 | 0.0000 |
| 24.75 to 26.52 | 0.0776 | 0.0754 | 0.0023 | 0.0000 |
| 51.26 to 53.03 | 0.0833 | 0.0829 | 0.0005 | 0.0000 |

### Heat capacity and entropy

With x = hν/kT, a mode adds k·x²eˣ/(eˣ − 1)² to the heat capacity, k[x/(eˣ − 1) − ln(1 − e⁻ˣ)] to the entropy, and hν/2 + kT ln(1 − e⁻ˣ) to the free energy. These are averaged over the mesh, and given per atom. The mean square frequency is 111.89 THz², which corresponds to a Debye temperature of (h/k)·√(5⟨ν²⟩/3) = 655 K.

| T (K) | Free energy (meV) | Energy (meV) | Entropy (k) | Cv (k) | Cv (J/(g K)) |
| --- | --- | --- | --- | --- | --- |
| 0 | 33.01 | 33.01 | 0.0000 | 0.0000 | 0.0000 |
| 30 | 32.34 | 34.20 | 0.7175 | 1.0441 | 0.0905 |
| 40 | 31.57 | 35.22 | 1.0568 | 1.3181 | 0.1143 |
| 50 | 30.52 | 36.45 | 1.3762 | 1.5468 | 0.1341 |
| 75 | 26.77 | 40.28 | 2.0905 | 1.9732 | 0.1711 |
| 100 | 21.59 | 44.84 | 2.6973 | 2.2358 | 0.1938 |
| 125 | 15.21 | 49.84 | 3.2150 | 2.3988 | 0.2080 |
| 150 | 7.79 | 55.13 | 3.6625 | 2.5057 | 0.2172 |
| 200 | −9.65 | 66.24 | 4.4030 | 2.6350 | 0.2284 |
| 250 | −29.94 | 77.77 | 4.9997 | 2.7102 | 0.2350 |
| 300 | −52.59 | 89.56 | 5.4985 | 2.7596 | 0.2392 |
| 350 | −77.23 | 101.53 | 5.9266 | 2.7951 | 0.2423 |
| 400 | −103.59 | 113.63 | 6.3017 | 2.8221 | 0.2447 |
| 450 | −131.47 | 125.84 | 6.6354 | 2.8437 | 0.2465 |
| 500 | −160.72 | 138.13 | 6.9360 | 2.8615 | 0.2481 |
| 600 | −222.81 | 162.91 | 7.4603 | 2.8893 | 0.2505 |
| 700 | −289.07 | 187.91 | 7.9073 | 2.9100 | 0.2523 |
| 800 | −358.93 | 213.05 | 8.2969 | 2.9257 | 0.2536 |
| 900 | −431.94 | 238.32 | 8.6423 | 2.9380 | 0.2547 |
| 1000 | −507.77 | 263.68 | 8.9523 | 2.9476 | 0.2555 |

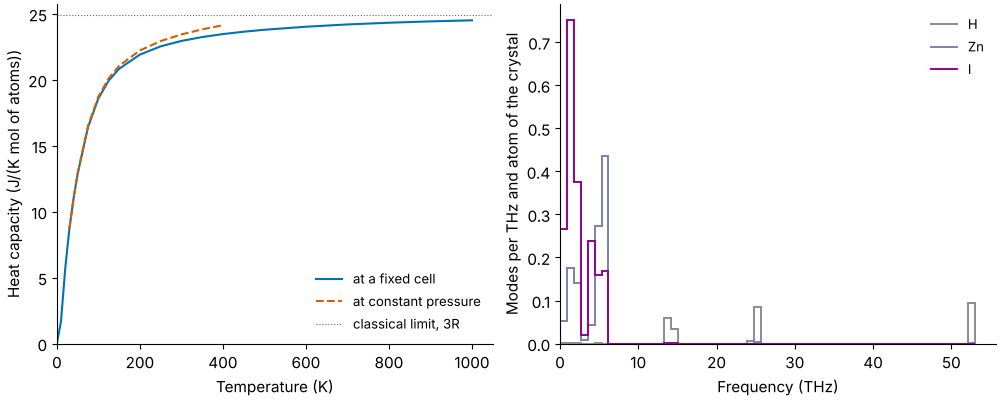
The lattice's heat capacity in S24 (left), and the density of the phonons from which it comes, divided among the elements by their shares of each mode's kinetic energy (right). The curve at constant pressure ends before the strain from warming passes 1.7% in the mean or 3% in one direction.

### Stiffness

The cell was strained by ±0.6% in each of the six Voigt directions, with shears as engineering strains, and its atoms were relaxed each time. x, y and z are the Cartesian axes in which the conventional cell's unit vectors are a = (0.621, 0.784, 0.000), b = (−0.784, 0.621, 0.000), c = (−0.022, −0.029, 0.999). Stresses are in GPa, and positive in tension.

| Strain | xx | yy | zz | yz | xz | xy | Energy (meV/atom) | Largest shift (Å) |
| --- | --- | --- | --- | --- | --- | --- | --- | --- |
| +xx | 0.188 | 0.037 | 0.044 | −0.001 | −0.008 | −0.004 | 0.125 | 0.015 |
| −xx | −0.197 | −0.038 | −0.046 | 0.000 | 0.009 | 0.004 | 0.129 | 0.015 |
| +yy | 0.036 | 0.175 | 0.045 | −0.010 | 0.000 | −0.022 | 0.117 | 0.014 |
| −yy | −0.039 | −0.183 | −0.047 | 0.011 | 0.000 | 0.023 | 0.120 | 0.014 |
| +zz | 0.044 | 0.044 | 0.074 | 0.013 | 0.010 | 0.001 | 0.050 | 0.019 |
| −zz | −0.047 | −0.047 | −0.080 | −0.014 | −0.011 | −0.001 | 0.052 | 0.019 |
| +yz | −0.001 | −0.011 | 0.013 | 0.040 | 0.004 | −0.003 | 0.027 | 0.010 |
| −yz | 0.000 | 0.010 | −0.014 | −0.041 | −0.004 | 0.003 | 0.027 | 0.010 |
| +xz | −0.009 | 0.000 | 0.010 | 0.004 | 0.038 | −0.005 | 0.025 | 0.011 |
| −xz | 0.009 | 0.000 | −0.011 | −0.004 | −0.039 | 0.004 | 0.025 | 0.011 |
| +xy | −0.004 | −0.023 | 0.001 | −0.003 | −0.004 | 0.037 | 0.024 | 0.007 |
| −xy | 0.004 | 0.022 | −0.001 | 0.003 | 0.005 | −0.038 | 0.025 | 0.007 |

Each column of the stiffness is the difference between two such stresses over 0.012. So C₁₁ = (0.188 − (−0.197))/0.012 = 32.0 GPa. Making the matrix symmetric and giving it the relaxed structure's symmetry changes no entry by more than 0.1 GPa.

| C (GPa) | xx | yy | zz | yz | xz | xy |
| --- | --- | --- | --- | --- | --- | --- |
| xx | 32.0 | 6.2 | 7.5 | −0.1 | −1.5 | −0.7 |
| yy | 6.2 | 29.9 | 7.6 | −1.8 | 0.0 | −3.8 |
| zz | 7.5 | 7.6 | 12.8 | 2.3 | 1.8 | 0.2 |
| yz | −0.1 | −1.8 | 2.3 | 6.7 | 0.7 | −0.5 |
| xz | −1.5 | 0.0 | 1.8 | 0.7 | 6.4 | −0.8 |
| xy | −0.7 | −3.8 | 0.2 | −0.5 | −0.8 | 6.2 |

Its least eigenvalue is 3.5 GPa, so it resists every strain. Its inverse is the compliance S, and one over the sum of S's upper left nine entries is the static bulk modulus under even pressure, 10.7 GPa.

### Grüneisen parameters

The force constants were calculated again in each of the twelve strained cells. A mode with eigenvector e and angular frequency ω then has γᵢ = −⟨e|∂D/∂εᵢ|e⟩/(2ω²) = −∂ln ω/∂εᵢ, where D is the dynamical matrix, and its volume parameter is the mean of γ along x, y and z. The optical modes at Γ are these. Each tensor is given the relaxed structure's symmetry, since a supercell can have less. Modes within 0.005 THz share their mean. No separate long-range electric term is added to the phonons, so the splitting of longitudinal from transverse optical modes is missing at Γ and rough near it.

| Mode | THz | Mostly | γ xx | γ yy | γ zz | γ volume |
| --- | --- | --- | --- | --- | --- | --- |
| 4 | 0.60 | I 92% | −0.71 | −0.20 | 2.63 | 0.58 |
| 5 | 0.67 | I 78% | 0.52 | 0.36 | 2.96 | 1.28 |
| 6 | 0.67 | I 97% | 0.52 | 0.36 | 2.96 | 1.28 |
| 7 | 0.70 | I 76% | 1.08 | 1.35 | 2.01 | 1.48 |
| 8 | 0.90 | I 84% | 3.15 | 3.19 | 1.97 | 2.77 |
| 9 | 0.91 | I 92% | 1.28 | 1.43 | 3.77 | 2.16 |
| 10 | 0.98 | I 72% | 2.38 | 2.64 | 3.98 | 3.00 |
| 11 | 1.04 | I 79% | 0.27 | 0.11 | 0.77 | 0.38 |
| 12 | 1.05 | I 83% | 0.60 | 0.76 | 1.16 | 0.84 |
| 13 | 1.07 | I 98% | 0.86 | 1.24 | 1.38 | 1.16 |
| 14 | 1.15 | I 91% | 1.33 | 1.39 | 1.76 | 1.49 |
| 15 | 1.24 | I 96% | 1.40 | 1.67 | 1.72 | 1.60 |
| 16 | 1.28 | I 74% | −0.40 | −0.11 | 0.50 | 0.00 |
| 17 | 1.32 | I 96% | 1.65 | 1.44 | 1.78 | 1.62 |
| 18 | 1.41 | I 80% | 0.59 | 0.62 | 1.28 | 0.83 |
| 19 | 1.45 | I 73% | −0.42 | −0.40 | −0.06 | −0.29 |
| 20 | 1.50 | I 81% | 0.65 | 0.76 | 0.54 | 0.65 |
| 21 | 1.52 | I 76% | 0.78 | 0.95 | −0.08 | 0.55 |
| 22 | 1.59 | I 82% | 1.08 | 0.98 | 1.04 | 1.03 |
| 23 | 1.60 | I 66% | −0.04 | −0.11 | 0.87 | 0.24 |
| 24 | 1.63 | I 71% | 0.53 | 0.52 | 0.51 | 0.52 |
| 25 | 1.64 | I 72% | 0.33 | 0.33 | 0.17 | 0.28 |
| 26 | 1.67 | I 72% | 0.94 | 1.06 | 1.72 | 1.24 |
| 27 | 1.77 | I 55% | −0.14 | −0.09 | 0.13 | −0.04 |
| 28 | 1.84 | I 84% | 0.76 | 0.77 | 1.43 | 0.99 |
| 29 | 1.89 | I 75% | 0.75 | 0.81 | 0.58 | 0.71 |
| 30 | 1.89 | I 89% | 0.85 | 0.98 | 1.27 | 1.03 |
| 31 | 1.93 | I 68% | 0.13 | 0.16 | 0.73 | 0.34 |
| 32 | 1.95 | I 65% | 0.36 | 0.40 | 0.28 | 0.35 |
| 33 | 2.15 | I 79% | 0.42 | 0.42 | 0.24 | 0.36 |
| 34 | 2.17 | I 74% | 0.40 | 0.38 | 0.44 | 0.40 |
| 35 | 2.18 | I 79% | 0.41 | 0.33 | 0.47 | 0.41 |
| 36 | 2.30 | I 79% | 0.85 | 0.98 | 0.29 | 0.71 |
| 37 | 2.65 | I 71% | 0.12 | 0.17 | −0.16 | 0.05 |
| 38 | 2.67 | I 69% | 0.19 | 0.22 | 0.10 | 0.17 |
| 39 | 3.86 | I 97% | 0.80 | 0.75 | 0.44 | 0.66 |
| 40 | 3.96 | I 97% | 0.88 | 0.87 | 0.71 | 0.82 |
| 41 | 3.97 | I 97% | 0.81 | 0.76 | 0.46 | 0.68 |
| 42 | 4.03 | I 96% | 0.87 | 0.85 | 0.71 | 0.81 |
| 43 | 4.35 | I 61% | 0.58 | 0.49 | 0.23 | 0.43 |
| 44 | 4.36 | I 60% | 0.58 | 0.49 | 0.23 | 0.43 |
| 45 | 4.77 | Zn 65% | 0.83 | 0.73 | 0.40 | 0.65 |
| 46 | 4.78 | Zn 62% | 0.83 | 0.73 | 0.48 | 0.68 |
| 47 | 4.78 | Zn 63% | 0.83 | 0.73 | 0.48 | 0.68 |
| 48 | 4.79 | Zn 64% | 0.81 | 0.74 | 0.39 | 0.65 |
| 49 | 5.00 | Zn 63% | 0.52 | 0.52 | 0.17 | 0.41 |
| 50 | 5.00 | Zn 62% | 0.52 | 0.52 | 0.17 | 0.41 |
| 51 | 5.15 | Zn 62% | 0.77 | 0.70 | 0.47 | 0.65 |
| 52 | 5.15 | Zn 61% | 0.77 | 0.70 | 0.47 | 0.65 |
| 53 | 5.24 | Zn 60% | 0.80 | 0.75 | 0.23 | 0.59 |
| 54 | 5.25 | Zn 62% | 0.75 | 0.66 | 0.17 | 0.53 |
| 55 | 5.41 | Zn 75% | 0.74 | 0.71 | 0.25 | 0.57 |
| 56 | 5.47 | Zn 77% | 0.77 | 0.69 | 0.23 | 0.57 |
| 57 | 5.54 | Zn 77% | 0.69 | 0.57 | 0.26 | 0.51 |
| 58 | 5.59 | Zn 79% | 0.69 | 0.56 | 0.27 | 0.51 |
| 59 | 5.61 | Zn 68% | 1.08 | 1.01 | 0.28 | 0.79 |
| 60 | 5.74 | Zn 68% | 0.53 | 0.55 | 0.37 | 0.48 |
| 61 | 5.76 | Zn 70% | 0.46 | 0.49 | 0.39 | 0.45 |
| 62 | 5.80 | Zn 75% | 0.37 | 0.42 | 0.44 | 0.41 |
| 63 | 5.87 | Zn 76% | 0.41 | 0.49 | 0.47 | 0.46 |
| 64 | 5.99 | Zn 75% | 0.87 | 0.84 | 0.15 | 0.62 |
| 65 | 6.00 | Zn 70% | 0.99 | 0.93 | 0.18 | 0.70 |
| 66 | 6.12 | Zn 75% | 0.87 | 0.82 | 0.20 | 0.63 |
| 67 | 14.08 | H 99% | 0.03 | −0.09 | 0.00 | −0.02 |
| 68 | 14.09 | H 99% | 0.03 | −0.07 | −0.01 | −0.01 |
| 69 | 24.73 | H 97% | 0.28 | 0.35 | 1.05 | 0.56 |
| 70 | 24.76 | H 97% | 0.28 | 0.35 | 1.06 | 0.56 |
| 71 | 52.70 | H 99% | −0.07 | −0.04 | −0.19 | −0.10 |
| 72 | 52.94 | H 99% | −0.06 | −0.03 | −0.20 | −0.10 |

Over the whole mesh, with the branches numbered by frequency at each wave vector:

| Branch | Range (THz) | Mean γ | Its standard deviation | Heat capacity at 300 K (k) | Mostly |
| --- | --- | --- | --- | --- | --- |
| 1 | 0.10 to 0.64 | 1.69 | 0.55 | 0.996 | I 82% |
| 2 | 0.16 to 0.72 | 1.82 | 0.46 | 0.999 | I 82% |
| 3 | 0.23 to 0.79 | 1.81 | 0.56 | 0.999 | I 83% |
| 4 | 0.47 to 0.84 | 1.79 | 0.56 | 0.999 | I 85% |
| 5 | 0.53 to 0.86 | 1.76 | 0.38 | 0.999 | I 84% |
| 6 | 0.59 to 0.91 | 1.96 | 0.46 | 0.999 | I 85% |
| 7 | 0.64 to 0.97 | 1.70 | 0.44 | 0.998 | I 84% |
| 8 | 0.73 to 1.03 | 1.86 | 0.42 | 0.998 | I 84% |
| 9 | 0.90 to 1.06 | 1.66 | 0.49 | 0.998 | I 86% |
| 10 | 0.94 to 1.10 | 1.72 | 0.40 | 0.998 | I 86% |
| 11 | 1.00 to 1.13 | 1.58 | 0.44 | 0.998 | I 87% |
| 12 | 1.04 to 1.19 | 1.41 | 0.37 | 0.997 | I 87% |
| 13 | 1.07 to 1.27 | 1.42 | 0.35 | 0.997 | I 90% |
| 14 | 1.12 to 1.30 | 1.27 | 0.37 | 0.997 | I 87% |
| 15 | 1.19 to 1.33 | 1.39 | 0.27 | 0.997 | I 89% |
| 16 | 1.24 to 1.36 | 1.22 | 0.43 | 0.996 | I 86% |
| 17 | 1.30 to 1.44 | 0.73 | 0.35 | 0.996 | I 80% |
| 18 | 1.35 to 1.49 | 0.81 | 0.27 | 0.996 | I 82% |
| 19 | 1.39 to 1.52 | 0.73 | 0.34 | 0.995 | I 80% |
| 20 | 1.49 to 1.57 | 0.66 | 0.37 | 0.995 | I 78% |
| 21 | 1.49 to 1.62 | 0.53 | 0.27 | 0.995 | I 76% |
| 22 | 1.52 to 1.65 | 0.53 | 0.20 | 0.995 | I 75% |
| 23 | 1.57 to 1.71 | 0.72 | 0.20 | 0.994 | I 74% |
| 24 | 1.60 to 1.75 | 0.68 | 0.24 | 0.994 | I 73% |
| 25 | 1.63 to 1.77 | 0.64 | 0.23 | 0.994 | I 73% |
| 26 | 1.64 to 1.78 | 0.80 | 0.26 | 0.994 | I 74% |
| 27 | 1.73 to 1.80 | 0.27 | 0.22 | 0.993 | I 62% |
| 28 | 1.77 to 1.87 | 0.52 | 0.19 | 0.993 | I 68% |
| 29 | 1.84 to 1.99 | 0.65 | 0.13 | 0.992 | I 79% |
| 30 | 1.87 to 2.01 | 0.79 | 0.12 | 0.992 | I 80% |
| 31 | 1.92 to 2.12 | 0.49 | 0.13 | 0.991 | I 70% |
| 32 | 1.94 to 2.14 | 0.52 | 0.08 | 0.991 | I 71% |
| 33 | 2.12 to 2.18 | 0.42 | 0.07 | 0.990 | I 74% |
| 34 | 2.15 to 2.24 | 0.47 | 0.06 | 0.990 | I 74% |
| 35 | 2.18 to 2.30 | 0.45 | 0.05 | 0.989 | I 71% |
| 36 | 2.27 to 2.35 | 0.54 | 0.07 | 0.989 | I 71% |
| 37 | 2.61 to 2.66 | 0.03 | 0.03 | 0.985 | I 72% |
| 38 | 2.63 to 2.68 | 0.07 | 0.04 | 0.985 | I 72% |
| 39 | 3.64 to 3.91 | 0.67 | 0.03 | 0.970 | I 97% |
| 40 | 3.68 to 3.95 | 0.77 | 0.03 | 0.970 | I 97% |
| 41 | 3.80 to 3.99 | 0.66 | 0.03 | 0.968 | I 96% |
| 42 | 3.84 to 4.04 | 0.74 | 0.03 | 0.967 | I 96% |
| 43 | 4.30 to 4.37 | 0.45 | 0.01 | 0.961 | I 61% |
| 44 | 4.31 to 4.37 | 0.46 | 0.02 | 0.961 | I 60% |
| 45 | 4.77 to 4.90 | 0.67 | 0.01 | 0.952 | Zn 63% |
| 46 | 4.77 to 4.91 | 0.68 | 0.01 | 0.951 | Zn 62% |
| 47 | 4.79 to 4.99 | 0.60 | 0.06 | 0.950 | Zn 63% |
| 48 | 4.80 to 5.01 | 0.60 | 0.06 | 0.950 | Zn 63% |
| 49 | 4.99 to 5.12 | 0.48 | 0.13 | 0.947 | Zn 63% |
| 50 | 5.00 to 5.15 | 0.46 | 0.13 | 0.946 | Zn 64% |
| 51 | 5.13 to 5.19 | 0.48 | 0.13 | 0.945 | Zn 62% |
| 52 | 5.14 to 5.21 | 0.48 | 0.11 | 0.945 | Zn 62% |
| 53 | 5.21 to 5.39 | 0.58 | 0.06 | 0.943 | Zn 65% |
| 54 | 5.23 to 5.43 | 0.60 | 0.07 | 0.942 | Zn 66% |
| 55 | 5.37 to 5.49 | 0.56 | 0.03 | 0.940 | Zn 71% |
| 56 | 5.44 to 5.54 | 0.55 | 0.04 | 0.938 | Zn 74% |
| 57 | 5.50 to 5.60 | 0.53 | 0.04 | 0.937 | Zn 74% |
| 58 | 5.56 to 5.63 | 0.57 | 0.06 | 0.936 | Zn 72% |
| 59 | 5.59 to 5.72 | 0.58 | 0.10 | 0.935 | Zn 71% |
| 60 | 5.64 to 5.76 | 0.54 | 0.05 | 0.933 | Zn 70% |
| 61 | 5.71 to 5.81 | 0.55 | 0.06 | 0.932 | Zn 71% |
| 62 | 5.72 to 5.85 | 0.55 | 0.08 | 0.931 | Zn 73% |
| 63 | 5.82 to 5.91 | 0.53 | 0.05 | 0.930 | Zn 73% |
| 64 | 5.83 to 5.99 | 0.58 | 0.05 | 0.929 | Zn 72% |
| 65 | 5.95 to 6.11 | 0.50 | 0.07 | 0.926 | Zn 73% |
| 66 | 6.04 to 6.16 | 0.50 | 0.05 | 0.924 | Zn 74% |
| 67 | 14.07 to 14.14 | 0.00 | 0.01 | 0.666 | H 99% |
| 68 | 14.09 to 14.27 | 0.00 | 0.01 | 0.663 | H 99% |
| 69 | 24.73 to 24.84 | 0.56 | 0.00 | 0.310 | H 97% |
| 70 | 24.75 to 24.87 | 0.56 | 0.00 | 0.309 | H 97% |
| 71 | 52.70 to 52.85 | −0.10 | 0.00 | 0.015 | H 99% |
| 72 | 52.77 to 53.02 | −0.10 | 0.00 | 0.015 | H 99% |

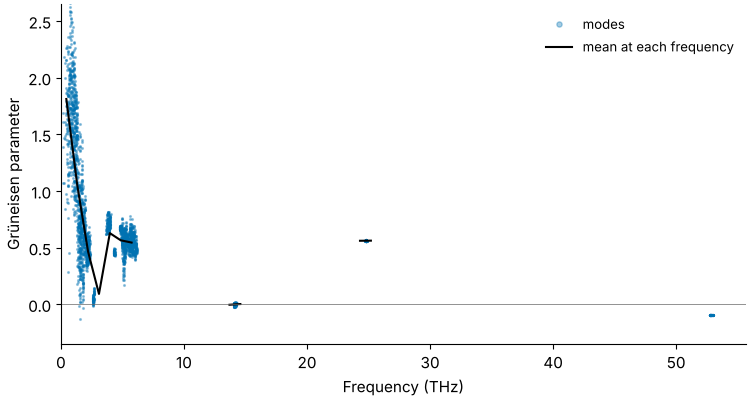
The volume Grüneisen parameters of 2,500 modes of S24 picked at random from the mesh, of which 12 lie outside the plot. A positive one softens as the crystal swells. Modes with a negative one hold 1.3% of the heat capacity at 300 K.

### Expansion to first order

Warming at a fixed cell builds up a thermal pressure, positive in compression, whose slope with temperature is Σ c·γᵢ/V over the modes, where c is a mode's heat capacity. Letting the cell yield turns that into α = S·Σ c·γ/V. At 300 K, Cv = 2.7596 k per atom and V = 35.250 Å³ per atom, so Cv/V = 1.0809 MPa/K.

| Direction | γ, weighted by heat capacity | Thermal pressure's slope (MPa/K) | α (10⁻⁶/K) |
| --- | --- | --- | --- |
| xx | 0.785 | 0.848 | 8.04 |
| yy | 0.792 | 0.857 | 8.66 |
| zz | 0.843 | 0.911 | 67.79 |
| yz | −0.031 | −0.034 | −23.37 |
| xz | −0.025 | −0.027 | −18.50 |
| xy | 0.016 | 0.018 | 2.62 |

The first three add up to a volume coefficient of 84.5×10⁻⁶/K, and the shears are engineering strains. The tensor's principal values are 6.1, 7.0, 71.4×10⁻⁶/K. Zero-point motion alone swells the static cell by 0.47% in volume. The heat capacity at constant pressure adds T·V·α·C·α, which is 0.0592 k per atom at 300 K.

| T (K) | γ = αBV/Cv | α along a (10⁻⁶/K) | along b | along c | α volume | Volume over the static one (%) | Cp (J/(K mol of atoms)) |
| --- | --- | --- | --- | --- | --- | --- | --- |
| 30 | 1.345 | 1.73 | −1.60 | 51.94 | 51.27 | 0.547 | 8.701 |
| 40 | 1.215 | 2.99 | −0.86 | 57.21 | 58.46 | 0.602 | 10.993 |
| 50 | 1.124 | 4.17 | 0.08 | 60.15 | 63.50 | 0.663 | 12.909 |
| 75 | 0.994 | 6.57 | 2.37 | 63.58 | 71.59 | 0.833 | 16.497 |
| 100 | 0.932 | 8.06 | 3.97 | 65.02 | 76.11 | 1.018 | 18.724 |
| 125 | 0.899 | 8.89 | 4.99 | 65.84 | 78.77 | 1.212 | 20.124 |
| 150 | 0.879 | 9.33 | 5.66 | 66.43 | 80.46 | 1.411 | 21.058 |
| 200 | 0.857 | 9.66 | 6.43 | 67.36 | 82.48 | 1.819 | 22.222 |
| 250 | 0.846 | 9.72 | 6.81 | 68.15 | 83.68 | 2.234 | 22.936 |
| 300 | 0.838 | 9.71 | 7.00 | 68.80 | 84.49 | 2.655 | 23.437 |
| 350 | 0.834 | 9.68 | 7.11 | 69.31 | 85.07 | 3.079 | 23.822 |
| 400 | 0.830 | 9.67 | 7.16 | 69.69 | 85.50 | 3.505 | 24.137 |

Under 30 K the mesh is too coarse for the few modes that count. By 450 K the strain from warming has passed 1.7% in the mean or 3% in one direction, and a theory of first order gives no value.

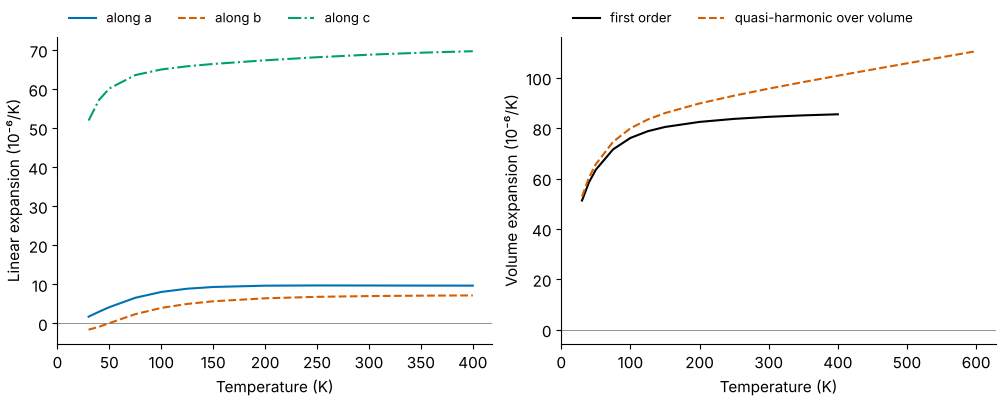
The coefficients of thermal expansion of S24, along the conventional cell's axes to first order (left) and of its volume (right). The first-order curves end before the strain from warming passes 1.7% in the mean or 3% in one direction. The quasi-harmonic curve ends where its least free energy leaves the volumes in the fit, or at 1,000 K.

### The quasi-harmonic approximation over volume

At each of these volumes the cell's shape and the atoms were relaxed in the static potential, and the phonons were calculated again. Energies are in meV per atom, the static one being measured from the static minimum.

| Change (%) | Volume (Å³/atom) | Static energy | Static pressure (GPa) | Lowest mode (THz) | Mean (THz) | Phonons' free energy at 0 K | 300 K | 600 K | 900 K | In the fit |
| --- | --- | --- | --- | --- | --- | --- | --- | --- | --- | --- |
| −3.5 | 34.017 | 1.63 | 0.449 | 0.11 | 5.392 | 33.45 | −50.27 | −218.26 | −425.14 | yes |
| −2.0 | 34.545 | 0.50 | 0.238 | 0.10 | 5.360 | 33.25 | −51.29 | −220.25 | −428.12 | yes |
| −1.0 | 34.898 | 0.12 | 0.113 | 0.10 | 5.340 | 33.13 | −51.95 | −221.57 | −430.08 | yes |
| 0.0 | 35.250 | 0.00 | 0.000 | 0.10 | 5.321 | 33.01 | −52.59 | −222.81 | −431.94 | yes |
| 1.0 | 35.603 | 0.11 | −0.102 | 0.09 | 5.304 | 32.90 | −53.21 | −224.02 | −433.76 | yes |
| 2.0 | 35.955 | 0.44 | −0.194 | 0.09 | 5.288 | 32.80 | −53.80 | −225.18 | −435.47 | yes |
| 3.5 | 36.484 | 1.28 | −0.311 | 0.08 | 5.265 | 32.66 | −54.72 | −227.00 | −438.21 | yes |
| 5.0 | 37.013 | 2.47 | −0.411 | 0.07 | 5.246 | 32.55 | −55.50 | −228.55 | −440.53 | yes |
| 7.0 | 37.718 | 4.53 | −0.519 | 0.06 | 5.223 | 32.40 | −56.58 | −230.70 | −443.75 | yes |
| 9.5 | 38.599 | 7.67 | −0.615 | 0.01 | 5.199 | 32.25 | −57.96 | −233.42 | −447.83 | no |

Modes that are imaginary or under 0.1 THz are left out of the sums, and take their entropy with them. So the fit uses the longest run of volumes round the static one in which a real lowest mode keeps a third of its frequency, the share that is left out changes by under 0.05%, the cell relaxed, and the results lie on smooth curves.

The static energy is fitted by a third-order Birch–Murnaghan curve, which gives the calculated pressures within 0.01 GPa, and the phonons' free energy by a parabola, which misses it at 300 K by at most 0.031 meV per atom. Their sum F is least at the equilibrium volume. There B = V·∂²F/∂V², α = (∂s/∂V)/B with s the entropy, and Cp = Cv + T·V·B·α².

| T (K) | Volume (Å³/atom) | B (GPa) | α volume (10⁻⁶/K) | The same to first order | Cp (J/(K mol of atoms)) |
| --- | --- | --- | --- | --- | --- |
| 0 | 35.4167 | 10.6 | 0.0 | 0.0 | 0.000 |
| 50 | 35.4879 | 10.4 | 65.7 | 63.5 | 12.940 |
| 75 | 35.5509 | 10.2 | 74.6 | 71.6 | 16.530 |
| 100 | 35.6203 | 10.1 | 79.9 | 76.1 | 18.758 |
| 125 | 35.6924 | 9.9 | 83.4 | 78.8 | 20.158 |
| 150 | 35.7683 | 9.8 | 86.0 | 80.5 | 21.093 |
| 200 | 35.9265 | 9.5 | 89.8 | 82.5 | 22.263 |
| 250 | 36.0903 | 9.2 | 92.9 | 83.7 | 22.986 |
| 300 | 36.2615 | 8.8 | 95.7 | 84.5 | 23.499 |
| 350 | 36.4373 | 8.6 | 98.3 | 85.1 | 23.896 |
| 400 | 36.6196 | 8.3 | 100.8 | 85.5 | 24.225 |
| 450 | 36.8065 | 8.0 | 103.3 | none | 24.510 |
| 500 | 36.9999 | 7.7 | 105.7 | none | 24.764 |
| 600 | 37.4015 | 7.1 | 110.5 | none | 25.209 |

By 700 K the least free energy has left the volumes in the fit, and no value is given.

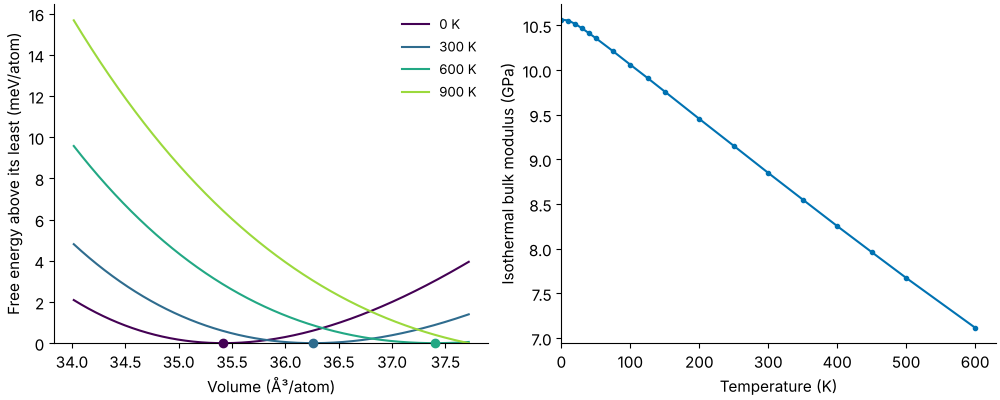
The fitted quasi-harmonic free energy of S24 against volume, each curve measured from its own lowest value, with a dot on each minimum that lies inside the range (left). The bulk modulus is the curvature at the minimum (right).

### Error bars

The first-order calculation was repeated with a supercell of 96 atoms, a mesh of 8×8×4 and strains of ±1.0%. Its lowest mode is 0.06 THz. At 300 K the two runs give the following.

| Run | α along a (10⁻⁶/K) | along b | along c | α volume | γ = αBV/Cv | Static B (GPa) | Cp (J/(K mol of atoms)) | Entropy (J/(K mol of atoms)) |
| --- | --- | --- | --- | --- | --- | --- | --- | --- |
| Main | 9.71 | 7.00 | 68.80 | 84.49 | 0.84 | 10.73 | 23.44 | 45.72 |
| Repeated | 5.63 | 7.99 | 73.55 | 85.99 | 0.85 | 10.74 | 23.46 | 45.75 |

The fit over volume was repeated without an outer volume.

| Fit | B (GPa) | α volume (10⁻⁶/K) |
| --- | --- | --- |
| All volumes | 8.85 | 95.68 |
| Without the smallest | 8.84 | 95.77 |
| Without the largest | 8.90 | 94.70 |

The potential was tested against r²SCAN+rVV10 in a cell of 24 atoms of S24, at rest and with every atom moved at random by about 0.06 Å along each axis, one way and then the opposite way. The part of the forces that changes sign is harmonic, and the part that keeps its sign is anharmonic.

| Part | DFT's rms force (eV/Å) | The potential's over DFT's, by least squares | Rms miss |
| --- | --- | --- | --- |
| Harmonic | 0.3321 | 1.04 | 4% |
| Anharmonic | 0.0835 | 1.04 | 5% |

Scaling each set of constants to match DFT gives a further row. The expansion goes as the cubic constants over the square of the harmonic ones, γ as their plain ratio, B as the harmonic ones, and the entropy as −1.5R times their logarithm.

| Value | Source | Arithmetic | Change |
| --- | --- | --- | --- |
| Volume expansion, first order (10⁻⁶/K) | supercell, mesh and strain | 85.99 − 84.49 | 1.50 |
| Volume expansion, first order (10⁻⁶/K) | the two theories | 95.68 − 84.49 | 11.19 |
| Volume expansion, first order (10⁻⁶/K) | the potential against DFT | 84.49 × (1.04²/1.04 − 1) | 3.38 |
| Volume expansion, quasi-harmonic over volume (10⁻⁶/K) | the two theories | 84.49 − 95.68 | −11.19 |
| Volume expansion, quasi-harmonic over volume (10⁻⁶/K) | the fit's range | 94.70 − 95.68 | −0.98 |
| Volume expansion, quasi-harmonic over volume (10⁻⁶/K) | the potential against DFT | 95.68 × (1.04²/1.04 − 1) | 3.83 |
| Grüneisen parameter, αBV/Cv | supercell, mesh and strain | 0.85 − 0.84 | 0.01 |
| Grüneisen parameter, αBV/Cv | the two theories | 11.19 × 0.0099, which is BV/Cv in 10⁶ K | 0.11 |
| Grüneisen parameter, αBV/Cv | the potential against DFT | 0.84 × (1.04/1.04 − 1) | 0.00 |
| Cp (J/(K mol of atoms)) | supercell, mesh and strain | 23.46 − 23.44 | 0.02 |
| Cp (J/(K mol of atoms)) | the expansion's bar | 2 × 11.79/84.49 × 0.49, which is Cp − Cv | 0.14 |
| Vibrational entropy (J/(K mol of atoms)) | supercell, mesh and strain | 45.75 − 45.72 | 0.03 |
| Vibrational entropy (J/(K mol of atoms)) | the potential against DFT | 1.5R × ln 1.04 | 0.49 |
| Static bulk modulus (GPa) | supercell, mesh and strain | 10.74 − 10.73 | 0.01 |
| Static bulk modulus (GPa) | the potential against DFT | 10.73 × (1/1.04 − 1) | −0.41 |
| Bulk modulus, quasi-harmonic over volume (GPa) | the fit's range | 8.90 − 8.85 | 0.05 |
| Bulk modulus, quasi-harmonic over volume (GPa) | the potential against DFT | 8.85 × (1/1.04 − 1) | −0.34 |

A value's bar is the root of the sum of the squares of its changes, and at least one in the last place that is printed.

## The polymorph's values

| At 300 K | Value | Error bar | The bar covers |
| --- | --- | --- | --- |
| Volume expansion, first order (10⁻⁶/K) | 84.5 | ±11.8 | supercell, mesh and strain; the two theories; the potential against DFT |
| Volume expansion, quasi-harmonic over volume (10⁻⁶/K) | 95.7 | ±11.9 | the two theories; the fit's range; the potential against DFT |
| Grüneisen parameter, αBV/Cv | 0.84 | ±0.11 | supercell, mesh and strain; the two theories; the potential against DFT |
| Cp (J/(K mol of atoms)) | 23.44 | ±0.14 | supercell, mesh and strain; the expansion's bar |
| Vibrational entropy (J/(K mol of atoms)) | 45.72 | ±0.49 | supercell, mesh and strain; the potential against DFT |
| Static bulk modulus (GPa) | 10.7 | ±0.4 | supercell, mesh and strain; the potential against DFT |
| Bulk modulus, quasi-harmonic over volume (GPa) | 8.8 | ±0.3 | the fit's range; the potential against DFT |
| Cp (J/(g K)) | 0.244 | ±0.001 | supercell, mesh and strain; the expansion's bar |
| Debye temperature of the hot limit, from the mean square frequency (K) | 655 | not calculated | nothing |

The linear expansion of S24 at 300 K, to first order and in 10⁻⁶/K, is:

| Run | Along a | Along b | Along c | Least principal value | Middle | Greatest |
| --- | --- | --- | --- | --- | --- | --- |
| Main | 9.7 | 7.0 | 68.8 | 6.1 | 7.0 | 71.4 |
| Repeated with other settings | 5.6 | 8.0 | 73.6 | 1.4 | 8.0 | 76.6 |

As a test, six supercells were drawn from the harmonic phonons' own distribution of displacements, with zero-point motion. This is the rms force that the harmonic constants miss in them, as a share of the whole, at the first of 100, 300 and 600 K where it passes 40%. A large share need not shift an element's mean frequency much.

| T (K) | All atoms of S24 | H | Zn | I |
| --- | --- | --- | --- | --- |
| 600 | 44% | 49% | 46% | 40% |

No bar covers anharmonicity beyond the quasi-harmonic level or the functional's error. The test against DFT enters only as overall ratios of the forces in a fixed cell, and strains nothing, so the potential's error can be far over these bars, most of all in the bulk modulus. In S24 44% of the rms force at 600 K isn't harmonic, so its values at that temperature and above are rough. No separate long-range electric term is added to the phonons, so the splitting of longitudinal from transverse optical modes is missing at Γ and rough near it. Values above room temperature assume that the phase survives.
